# Fermi surface and conduction: Ta5Sb4As5Se8N18, polymorph F1

The bands are VASP's, in r²SCAN, with a Hubbard U where the polymorph has one.

The nominal charges in Ta5Sb4As5Se8N18 are Ta +5, Sb +5, As +5, Se -2 and N -3.

## Fermi surface and conduction of Ta5Sb4As5Se8N18 (F1)

The values are those of state F1-1, which stands for the polymorph.

The cell, in Å, is the one relaxed in r²SCAN+rVV10, with 40 atoms. Tensors are in its Cartesian frame.

```
    3.5626     0.0000    -0.0013
   -1.7731    11.4864    -0.0030
   -1.3860    -2.5616    21.4062
```

The density was found in r²SCAN without spin polarisation or U, in VASP, with plane waves to 500 eV on a 9×3×2 mesh. The levels were then calculated on a 20×6×4 mesh, at 244 distinct points, and BoltzTraP2's Fourier series carried them to a 147×45×25 one. All that took 17647 s on 16 CPUs (AMD EPYC). These are the levels of the 8 bands that come nearest to the Fermi level, in eV from VASP's value of it, at the 120 points where one is nearest.

| k | Band 164 | Band 165 | Band 166 | Band 167 | Band 168 | Band 169 | Band 170 | Band 171 |
| --- | --- | --- | --- | --- | --- | --- | --- | --- |
| (−0.15, 0.333, 0) | −1.028 | −0.809 | −0.590 | −0.476 | −0.234 | 0.000 | 0.808 | 0.879 |
| (−0.15, 0.333, 0.25) | −1.028 | −0.809 | −0.590 | −0.476 | −0.234 | 0.000 | 0.808 | 0.879 |
| (0.15, −0.333, 0.25) | −1.028 | −0.810 | −0.590 | −0.476 | −0.234 | 0.000 | 0.808 | 0.879 |
| (−0.15, 0.333, 0.5) | −1.028 | −0.810 | −0.590 | −0.476 | −0.234 | 0.000 | 0.808 | 0.878 |
| (0.15, 0.167, 0) | −1.026 | −0.807 | −0.594 | −0.484 | −0.235 | 0.007 | 0.807 | 0.883 |
| (0.15, 0.167, 0.25) | −1.026 | −0.807 | −0.594 | −0.484 | −0.235 | 0.007 | 0.808 | 0.883 |
| (−0.15, −0.167, 0.25) | −1.026 | −0.807 | −0.594 | −0.484 | −0.235 | 0.007 | 0.807 | 0.883 |
| (0.15, 0.167, 0.5) | −1.026 | −0.807 | −0.594 | −0.484 | −0.235 | 0.007 | 0.807 | 0.883 |
| (0.1, 0.5, 0) | −0.898 | −0.725 | −0.455 | −0.345 | 0.030 | 0.209 | 0.787 | 1.165 |
| (0.1, 0.5, 0.25) | −0.898 | −0.725 | −0.455 | −0.345 | 0.030 | 0.209 | 0.787 | 1.165 |
| (−0.1, 0.5, 0.25) | −0.898 | −0.725 | −0.455 | −0.345 | 0.030 | 0.209 | 0.787 | 1.165 |
| (0.1, 0.5, 0.5) | −0.898 | −0.725 | −0.455 | −0.345 | 0.030 | 0.209 | 0.787 | 1.165 |
| (0.1, 0.333, 0) | −0.892 | −0.725 | −0.465 | −0.359 | 0.042 | 0.211 | 0.800 | 1.163 |
| (0.1, 0.333, 0.25) | −0.892 | −0.725 | −0.465 | −0.359 | 0.042 | 0.211 | 0.800 | 1.163 |
| (−0.1, −0.333, 0.25) | −0.892 | −0.725 | −0.465 | −0.359 | 0.042 | 0.211 | 0.800 | 1.163 |
| (0.1, 0.333, 0.5) | −0.892 | −0.725 | −0.465 | −0.359 | 0.042 | 0.211 | 0.800 | 1.163 |
| (−0.15, 0.167, 0) | −1.007 | −0.797 | −0.641 | −0.526 | −0.241 | 0.043 | 0.808 | 0.909 |
| (−0.15, 0.167, 0.25) | −1.007 | −0.797 | −0.641 | −0.526 | −0.241 | 0.043 | 0.809 | 0.908 |
| (0.15, −0.167, 0.25) | −1.007 | −0.797 | −0.641 | −0.526 | −0.241 | 0.043 | 0.808 | 0.908 |
| (−0.15, 0.167, 0.5) | −1.007 | −0.797 | −0.641 | −0.526 | −0.241 | 0.043 | 0.809 | 0.908 |
| (0.15, 0, 0) | −1.006 | −0.799 | −0.646 | −0.527 | −0.241 | 0.045 | 0.808 | 0.912 |
| (0.15, 0, 0.25) | −1.006 | −0.799 | −0.646 | −0.527 | −0.241 | 0.045 | 0.809 | 0.912 |
| (−0.15, 0, 0.25) | −1.006 | −0.799 | −0.646 | −0.527 | −0.241 | 0.045 | 0.808 | 0.912 |
| (0.15, 0, 0.5) | −1.006 | −0.799 | −0.646 | −0.527 | −0.241 | 0.045 | 0.809 | 0.912 |
| (0.15, 0.333, 0.25) | −1.038 | −0.850 | −0.577 | −0.410 | −0.226 | −0.054 | 0.813 | 0.867 |
| (−0.15, −0.333, 0.25) | −1.038 | −0.850 | −0.577 | −0.410 | −0.226 | −0.054 | 0.813 | 0.868 |
| (0.15, 0.333, 0.5) | −1.038 | −0.850 | −0.577 | −0.410 | −0.226 | −0.054 | 0.812 | 0.868 |
| (0.15, 0.333, 0) | −1.038 | −0.850 | −0.577 | −0.410 | −0.226 | −0.055 | 0.813 | 0.868 |
| (0.15, 0.5, 0) | −1.039 | −0.852 | −0.577 | −0.406 | −0.226 | −0.059 | 0.813 | 0.866 |
| (0.15, 0.5, 0.25) | −1.039 | −0.852 | −0.577 | −0.406 | −0.226 | −0.059 | 0.813 | 0.866 |
| (−0.15, 0.5, 0.25) | −1.039 | −0.852 | −0.577 | −0.406 | −0.226 | −0.059 | 0.813 | 0.866 |
| (0.15, 0.5, 0.5) | −1.039 | −0.852 | −0.577 | −0.406 | −0.226 | −0.059 | 0.813 | 0.866 |
| (−0.1, 0.333, 0) | −0.885 | −0.717 | −0.498 | −0.391 | 0.066 | 0.215 | 0.837 | 1.157 |
| (−0.1, 0.333, 0.25) | −0.885 | −0.717 | −0.498 | −0.391 | 0.066 | 0.215 | 0.837 | 1.157 |
| (0.1, −0.333, 0.25) | −0.885 | −0.717 | −0.498 | −0.391 | 0.066 | 0.215 | 0.837 | 1.157 |
| (−0.1, 0.333, 0.5) | −0.885 | −0.717 | −0.498 | −0.391 | 0.066 | 0.215 | 0.837 | 1.157 |
| (0.1, 0.167, 0) | −0.884 | −0.707 | −0.533 | −0.408 | 0.080 | 0.217 | 0.873 | 1.158 |
| (0.1, 0.167, 0.25) | −0.884 | −0.707 | −0.533 | −0.408 | 0.080 | 0.217 | 0.873 | 1.158 |
| (−0.1, −0.167, 0.25) | −0.884 | −0.707 | −0.533 | −0.408 | 0.080 | 0.217 | 0.873 | 1.158 |
| (0.1, 0.167, 0.5) | −0.884 | −0.707 | −0.533 | −0.408 | 0.080 | 0.217 | 0.873 | 1.157 |
| (−0.1, 0.167, 0) | −0.888 | −0.693 | −0.586 | −0.423 | 0.091 | 0.215 | 0.927 | 1.161 |
| (−0.1, 0.167, 0.25) | −0.888 | −0.693 | −0.586 | −0.424 | 0.091 | 0.215 | 0.927 | 1.161 |
| (0.1, −0.167, 0.25) | −0.888 | −0.693 | −0.586 | −0.423 | 0.091 | 0.215 | 0.927 | 1.161 |
| (−0.1, 0.167, 0.5) | −0.888 | −0.693 | −0.586 | −0.424 | 0.091 | 0.215 | 0.927 | 1.161 |
| (0.1, 0, 0) | −0.895 | −0.690 | −0.606 | −0.428 | 0.094 | 0.214 | 0.953 | 1.165 |
| (0.1, 0, 0.25) | −0.894 | −0.690 | −0.606 | −0.428 | 0.094 | 0.214 | 0.953 | 1.165 |
| (−0.1, 0, 0.25) | −0.895 | −0.690 | −0.606 | −0.428 | 0.094 | 0.214 | 0.953 | 1.165 |
| (0.1, 0, 0.5) | −0.894 | −0.690 | −0.606 | −0.428 | 0.094 | 0.214 | 0.953 | 1.165 |
| (−0.2, 0.167, 0) | −1.148 | −0.943 | −0.735 | −0.668 | −0.546 | −0.104 | 0.219 | 0.838 |
| (−0.2, 0.167, 0.25) | −1.148 | −0.943 | −0.735 | −0.668 | −0.546 | −0.104 | 0.219 | 0.838 |
| (0.2, −0.167, 0.25) | −1.149 | −0.943 | −0.735 | −0.668 | −0.546 | −0.104 | 0.219 | 0.837 |
| (−0.2, 0.167, 0.5) | −1.149 | −0.943 | −0.735 | −0.668 | −0.546 | −0.104 | 0.219 | 0.837 |
| (0.2, 0, 0) | −1.153 | −0.946 | −0.724 | −0.669 | −0.542 | −0.109 | 0.220 | 0.837 |
| (0.2, 0, 0.25) | −1.153 | −0.946 | −0.724 | −0.669 | −0.542 | −0.109 | 0.220 | 0.836 |
| (−0.2, 0, 0.25) | −1.153 | −0.946 | −0.724 | −0.669 | −0.542 | −0.109 | 0.220 | 0.837 |
| (0.2, 0, 0.5) | −1.153 | −0.946 | −0.724 | −0.669 | −0.542 | −0.109 | 0.220 | 0.837 |
| (−0.2, 0.333, 0) | −1.171 | −0.965 | −0.714 | −0.632 | −0.518 | −0.147 | 0.231 | 0.834 |
| (−0.2, 0.333, 0.25) | −1.171 | −0.965 | −0.714 | −0.633 | −0.518 | −0.147 | 0.231 | 0.833 |
| (0.2, −0.333, 0.25) | −1.171 | −0.965 | −0.714 | −0.632 | −0.518 | −0.147 | 0.231 | 0.833 |
| (−0.2, 0.333, 0.5) | −1.171 | −0.965 | −0.714 | −0.632 | −0.518 | −0.147 | 0.231 | 0.833 |
| (0.2, 0.167, 0) | −1.180 | −0.971 | −0.721 | −0.619 | −0.507 | −0.158 | 0.234 | 0.837 |
| (0.2, 0.167, 0.25) | −1.180 | −0.971 | −0.721 | −0.619 | −0.507 | −0.158 | 0.234 | 0.837 |
| (−0.2, −0.167, 0.25) | −1.180 | −0.971 | −0.721 | −0.619 | −0.507 | −0.158 | 0.234 | 0.837 |
| (0.2, 0.167, 0.5) | −1.180 | −0.971 | −0.720 | −0.619 | −0.507 | −0.158 | 0.234 | 0.837 |
| (0.2, 0.5, 0) | −1.204 | −0.995 | −0.746 | −0.589 | −0.469 | −0.202 | 0.249 | 0.848 |
| (0.2, 0.5, 0.25) | −1.204 | −0.995 | −0.746 | −0.589 | −0.469 | −0.202 | 0.249 | 0.847 |
| (−0.2, 0.5, 0.25) | −1.204 | −0.995 | −0.746 | −0.589 | −0.469 | −0.202 | 0.249 | 0.848 |
| (0.2, 0.5, 0.5) | −1.204 | −0.995 | −0.746 | −0.589 | −0.469 | −0.202 | 0.249 | 0.847 |
| (0.2, 0.333, 0) | −1.209 | −0.999 | −0.750 | −0.587 | −0.461 | −0.208 | 0.251 | 0.851 |
| (0.2, 0.333, 0.25) | −1.209 | −0.999 | −0.750 | −0.587 | −0.461 | −0.208 | 0.251 | 0.851 |
| (−0.2, −0.333, 0.25) | −1.209 | −0.999 | −0.750 | −0.587 | −0.461 | −0.208 | 0.251 | 0.851 |
| (0.2, 0.333, 0.5) | −1.209 | −0.999 | −0.750 | −0.587 | −0.461 | −0.208 | 0.251 | 0.851 |
| (0.05, 0, 0) | −0.784 | −0.634 | −0.611 | −0.364 | 0.218 | 0.502 | 0.979 | 1.115 |
| (0.05, 0, 0.25) | −0.784 | −0.634 | −0.611 | −0.364 | 0.218 | 0.502 | 0.979 | 1.115 |
| (−0.05, 0, 0.25) | −0.784 | −0.634 | −0.611 | −0.364 | 0.218 | 0.502 | 0.979 | 1.115 |
| (0.05, 0, 0.5) | −0.784 | −0.634 | −0.611 | −0.364 | 0.218 | 0.502 | 0.979 | 1.115 |
| (−0.05, 0.167, 0) | −0.794 | −0.665 | −0.567 | −0.353 | 0.226 | 0.498 | 0.933 | 1.108 |
| (−0.05, 0.167, 0.25) | −0.794 | −0.665 | −0.567 | −0.353 | 0.226 | 0.498 | 0.934 | 1.108 |
| (0.05, −0.167, 0.25) | −0.794 | −0.665 | −0.567 | −0.353 | 0.226 | 0.498 | 0.933 | 1.108 |
| (−0.05, 0.167, 0.5) | −0.794 | −0.665 | −0.567 | −0.353 | 0.226 | 0.498 | 0.933 | 1.108 |
| (0.05, 0.167, 0) | −0.803 | −0.684 | −0.536 | −0.347 | 0.231 | 0.495 | 0.902 | 1.102 |
| (0.05, 0.167, 0.25) | −0.803 | −0.684 | −0.536 | −0.347 | 0.231 | 0.495 | 0.902 | 1.102 |
| (−0.05, −0.167, 0.25) | −0.803 | −0.684 | −0.536 | −0.347 | 0.231 | 0.495 | 0.902 | 1.102 |
| (0.05, 0.167, 0.5) | −0.803 | −0.684 | −0.536 | −0.347 | 0.231 | 0.495 | 0.902 | 1.102 |
| (−0.05, 0.333, 0) | −0.830 | −0.712 | −0.467 | −0.336 | 0.243 | 0.482 | 0.835 | 1.079 |
| (−0.05, 0.333, 0.25) | −0.830 | −0.712 | −0.467 | −0.336 | 0.243 | 0.482 | 0.835 | 1.079 |
| (0.05, −0.333, 0.25) | −0.830 | −0.712 | −0.467 | −0.336 | 0.243 | 0.482 | 0.834 | 1.079 |
| (−0.05, 0.333, 0.5) | −0.830 | −0.712 | −0.467 | −0.336 | 0.243 | 0.482 | 0.834 | 1.079 |
| (0.05, 0.333, 0) | −0.842 | −0.713 | −0.448 | −0.330 | 0.247 | 0.476 | 0.812 | 1.071 |
| (0.05, 0.333, 0.25) | −0.842 | −0.713 | −0.448 | −0.330 | 0.247 | 0.476 | 0.812 | 1.071 |
| (−0.05, −0.333, 0.25) | −0.842 | −0.713 | −0.448 | −0.330 | 0.247 | 0.476 | 0.812 | 1.071 |
| (0.05, 0.333, 0.5) | −0.842 | −0.713 | −0.448 | −0.330 | 0.247 | 0.476 | 0.812 | 1.071 |
| (0.05, 0.5, 0) | −0.858 | −0.706 | −0.434 | −0.318 | 0.252 | 0.464 | 0.786 | 1.057 |
| (0.05, 0.5, 0.25) | −0.859 | −0.706 | −0.434 | −0.318 | 0.252 | 0.464 | 0.786 | 1.057 |
| (−0.05, 0.5, 0.25) | −0.858 | −0.706 | −0.434 | −0.318 | 0.252 | 0.464 | 0.786 | 1.057 |
| (0.05, 0.5, 0.5) | −0.859 | −0.706 | −0.434 | −0.318 | 0.252 | 0.464 | 0.786 | 1.057 |
| (−0.25, 0.167, 0) | −1.138 | −1.087 | −0.892 | −0.802 | −0.724 | −0.338 | −0.254 | 0.770 |
| (−0.25, 0.167, 0.25) | −1.138 | −1.087 | −0.892 | −0.802 | −0.724 | −0.338 | −0.254 | 0.770 |
| (0.25, −0.167, 0.25) | −1.139 | −1.086 | −0.892 | −0.802 | −0.724 | −0.338 | −0.254 | 0.769 |
| (−0.25, 0.167, 0.5) | −1.139 | −1.086 | −0.892 | −0.802 | −0.724 | −0.338 | −0.254 | 0.769 |
| (0, 0, 0) | −0.671 | −0.667 | −0.610 | −0.350 | 0.255 | 0.642 | 0.981 | 1.086 |
| (0, 0, 0.25) | −0.671 | −0.667 | −0.609 | −0.350 | 0.255 | 0.642 | 0.981 | 1.086 |
| (0, 0, 0.5) | −0.671 | −0.667 | −0.609 | −0.350 | 0.255 | 0.642 | 0.981 | 1.086 |
| (0.25, 0.333, 0) | −1.186 | −1.135 | −0.930 | −0.827 | −0.589 | −0.396 | −0.257 | 0.831 |
| (0.25, 0.333, 0.25) | −1.186 | −1.135 | −0.930 | −0.827 | −0.589 | −0.396 | −0.257 | 0.831 |
| (−0.25, −0.333, 0.25) | −1.186 | −1.136 | −0.930 | −0.827 | −0.589 | −0.396 | −0.257 | 0.831 |
| (0.25, 0.333, 0.5) | −1.186 | −1.136 | −0.930 | −0.827 | −0.589 | −0.396 | −0.257 | 0.831 |
| (0.25, 0.5, 0.25) | −1.182 | −1.125 | −0.918 | −0.823 | −0.606 | −0.384 | −0.262 | 0.820 |
| (0.25, 0.5, 0.5) | −1.183 | −1.125 | −0.918 | −0.823 | −0.606 | −0.384 | −0.262 | 0.820 |
| (0.25, 0, 0) | −1.149 | −1.090 | −0.876 | −0.818 | −0.702 | −0.338 | −0.263 | 0.776 |
| (0.25, 0.5, 0) | −1.182 | −1.125 | −0.918 | −0.823 | −0.606 | −0.384 | −0.263 | 0.821 |
| (0.25, 0, 0.25) | −1.149 | −1.090 | −0.876 | −0.818 | −0.702 | −0.337 | −0.263 | 0.775 |
| (−0.25, 0, 0.25) | −1.149 | −1.090 | −0.876 | −0.819 | −0.702 | −0.338 | −0.263 | 0.776 |
| (−0.25, 0.5, 0.25) | −1.182 | −1.125 | −0.918 | −0.824 | −0.607 | −0.384 | −0.263 | 0.821 |
| (0.25, 0, 0.5) | −1.149 | −1.090 | −0.876 | −0.818 | −0.702 | −0.338 | −0.263 | 0.775 |
| (0.25, 0.167, 0) | −1.175 | −1.110 | −0.898 | −0.821 | −0.636 | −0.362 | −0.270 | 0.805 |
| (0.25, 0.167, 0.25) | −1.176 | −1.109 | −0.898 | −0.821 | −0.636 | −0.362 | −0.270 | 0.805 |
| (−0.25, −0.167, 0.25) | −1.175 | −1.110 | −0.898 | −0.821 | −0.636 | −0.362 | −0.270 | 0.805 |
| (0.25, 0.167, 0.5) | −1.175 | −1.110 | −0.898 | −0.821 | −0.636 | −0.362 | −0.270 | 0.805 |
| (−0.25, 0.333, 0) | −1.161 | −1.097 | −0.877 | −0.825 | −0.671 | −0.345 | −0.271 | 0.787 |

For the density VASP printed:

```
       N       E                     dE             d eps       ncg     rms          rms(c)
DAV:   1    -0.726913567084E+03   -0.72691E+03   -0.13286E+01 20832   0.198E+01    0.692E+01
DAV:   2    -0.725832399370E+03    0.10812E+01   -0.34622E+00 22096   0.155E+01    0.491E+01
DAV:   3    -0.727817767086E+03   -0.19854E+01   -0.61425E+00 22480   0.186E+01    0.909E+00
DAV:   4    -0.725586787006E+03    0.22310E+01   -0.34530E+00 22112   0.101E+01    0.155E+00
DAV:   5    -0.725716411997E+03   -0.12962E+00   -0.65629E-01 22664   0.316E+00    0.241E+00
DAV:   6    -0.725714361846E+03    0.20502E-02   -0.11602E-01 22008   0.138E+00    0.242E+00
DAV:   7    -0.725714437897E+03   -0.76051E-04   -0.18920E-02 21288   0.767E-01    0.732E-01
DAV:   8    -0.725711267882E+03    0.31700E-02   -0.16295E-02 21208   0.735E-01    0.366E-01
DAV:   9    -0.725710771320E+03    0.49656E-03   -0.62520E-03 19904   0.496E-01    0.445E-01
DAV:  10    -0.725710898900E+03   -0.12758E-03   -0.23520E-03 18984   0.213E-01    0.125E-01
DAV:  11    -0.725710921068E+03   -0.22167E-04   -0.35392E-04 12528   0.128E-01    0.719E-02
DAV:  12    -0.725710926497E+03   -0.54297E-05   -0.92848E-05 10048   0.125E-01    0.209E-02
DAV:  13    -0.725710930311E+03   -0.38136E-05   -0.63864E-05  9928   0.107E-01
   1 F= -.72571093E+03 E0= -.72569821E+03  d E =-.254396E-01
```

### The Fermi surface

Counting the electrons on the fine mesh at 300 K puts the Fermi level −31 meV from VASP's. The sheets are:

| Band | Share of the zone filled | States per eV and cell | Speed (10⁶ m/s) | Width (eV) |
| --- | --- | --- | --- | --- |
| 168 | 0.765 | 0.689 | 0.51 | 1.32 |
| 169 | 0.680 | 1.15 | 0.31 | 1.55 |
| 170 | 0.556 | 0.378 | 0.90 | 1.76 |

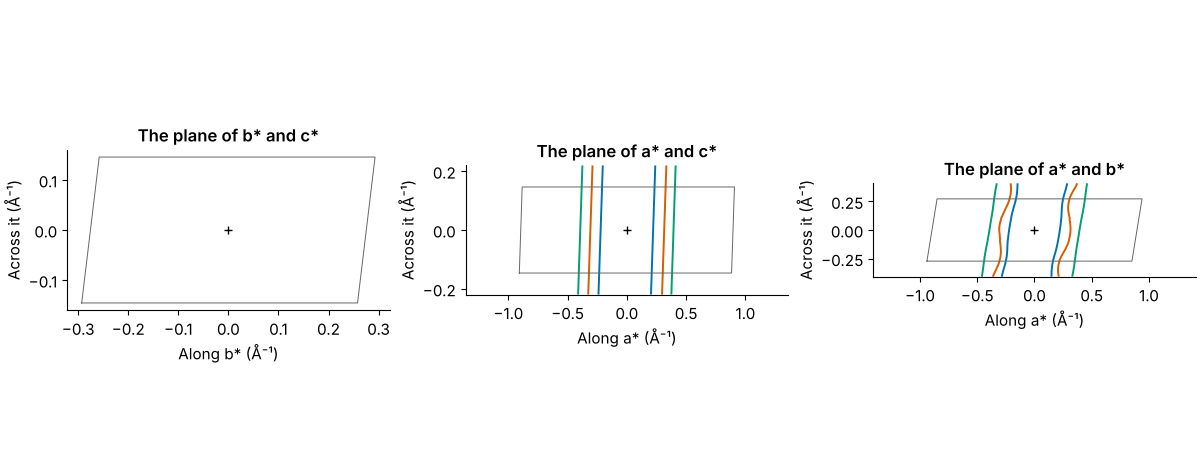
The Fermi surface of Ta5Sb4As5Se8N18 (F1), cut by three planes through Γ, which the cross marks. The grey outline is one cell of the reciprocal lattice, whose a*, b* and c* lie along the Cartesian directions (0.98, 0.15, 0.08), (0.00, 0.99, 0.12) and (0.00, 0.00, 1.00). A long, thin plane is stretched, so its two axes have different scales. No sheet crosses a plane that is empty. Colours tell the bands apart.

### Conduction

With one time τ between collisions, σ/τ = e² ∑ vv (−∂f/∂E) over a unit volume. At 300 K, in 10¹⁹ S/(m s), it is:

```
   10.770     0.000    -0.004
    0.000     0.139     0.000
   -0.004     0.000     0.000
```

Each principal value gives a plasma energy ħ√(σ/τε₀). With one free path λ instead, σ/λ is the same sum with each term over its speed. In 10¹⁴ S/m² it is:

```
    1.861     0.000    -0.001
    0.000     0.043     0.000
   -0.001     0.000     0.000
```

3 bands cross the Fermi level, with 0.055 states per eV and atom and a root mean square speed of 0.52×10⁶ m/s. The unscreened plasma energies along the principal axes are under 0.01, 0.26 and 2.3 eV. The product of the resistivity and the free path is 160×10⁻¹⁶ Ω m², the inverse of the mean σ/λ, which is for grains side by side.

| T (K) | Fermi level (meV) | States per eV and atom | σ/τ (S/(m s)) | σ/τ on the coarser mesh | S (μV/K) | S on the coarser mesh |
| --- | --- | --- | --- | --- | --- | --- |
| 300 | −31 | 0.0554 | 3.64×10¹⁹ | 3.06×10¹⁹ | −3.4 | +3.8 |
| 600 | −30 | 0.0571 | 3.63×10¹⁹ | 3.08×10¹⁹ | −7.3 | +6.5 |
| 900 | −26 | 0.0604 | 3.60×10¹⁹ | 3.07×10¹⁹ | −8.0 | +9.4 |

### Limits

The crystal conducts over twenty times better along (1.00, 0.00, 0.00) than across it. A metal so nearly one-dimensional is prone to a distortion or a spin wave that a larger cell would allow. Across that axis band transport hardly applies. Spin–orbit coupling, which is strong on Ta, may split bands and reshape the sheets. A mesh twice as coarse, on the same density, changes the mean σ/τ by 16%, and a Fourier series smooths the places where bands cross. Spin–orbit coupling is left out. The time between collisions wasn't calculated, since that needs the coupling to phonons, so no resistivity is predicted. One time for all carriers often gives a metal's Seebeck coefficient the wrong sign.
